# Absorption with the atoms in motion: CaAlSClO, polymorph S2

The nominal charges in CaAlSClO are Ca +2, Al +3, S -2, Cl -1 and O -2.

## Absorption with the atoms in motion, of CaAlSClO in polymorph S2

Structure: S2 (P1), 60 atoms

Displacing a supercell's atoms lets light drive transitions that the static crystal forbids, by momentum or by symmetry, and it shifts and smears the allowed ones. So the independent-particle spectrum of the main supercell of 120 atoms, from the calculation of the gap against temperature, is compared at rest and as displaced for 300 K. Each is VASP's, in r²SCAN+rVV10 at the held density, on a 2×2×2 mesh of 4 distinct wave vectors, with Gaussians of 0.1 eV. It is used up to 5.74 eV, within which the empty bands cover every transition. The density comes from one wave vector and the mesh need not have the crystal's symmetry, so directions that should be alike can differ a little.

### At rest

The least gap on the mesh is 3.7770 eV. VASP printed these diagonal components:

```
  frequency dependent IMAGINARY DIELECTRIC FUNCTION (independent particle, no local field effects) density-density
     E(ev)      X         Y         Z
    2.500000    0.000000    0.000000    0.000000
    2.600000    0.000000    0.000000    0.000000
    2.700000    0.000000    0.000000    0.000000
    2.800000    0.000000    0.000000    0.000000
    2.900000    0.000000    0.000000    0.000000
    3.000000    0.000000    0.000000    0.000000
    3.100000    0.000000    0.000000    0.000000
    3.200000    0.000000    0.000000    0.000000
    3.300000    0.000000    0.000000    0.000000
    3.400000    0.000000    0.000000    0.000000
    3.500000    0.000007    0.000013    0.000003
    3.600000    0.000942    0.001743    0.000394
    3.700000    0.019997    0.036313    0.007246
    3.800000    0.080351    0.125876    0.022835
    3.900000    0.148395    0.133137    0.023607
    4.000000    0.219695    0.207675    0.038777
    4.100000    0.420988    0.397906    0.078237
    4.200000    0.649376    0.763333    0.112086
    4.300000    0.616706    0.689216    0.110464
    4.400000    0.614072    0.630187    0.129413
    4.500000    0.847875    0.583613    0.163981
    4.600000    1.118849    0.544167    0.186445
    4.700000    1.089360    0.669951    0.210762
    4.800000    0.936489    0.764181    0.244906
    4.900000    0.991305    0.864386    0.306019
    5.000000    1.367252    0.985947    0.380852
    5.100000    1.733530    1.121986    0.498687
    5.200000    1.870204    1.269246    0.659261
    5.300000    1.660331    1.418513    0.725810
    5.400000    1.743756    1.694012    0.933054
    5.500000    1.896937    1.920107    1.384365
    5.600000    1.972770    1.855906    1.790919
    5.700000    2.053614    2.042816    1.935038
```

### At 300 K, pattern 1, forward

The least gap on the mesh is 3.1545 eV. VASP printed these diagonal components:

```
  frequency dependent IMAGINARY DIELECTRIC FUNCTION (independent particle, no local field effects) density-density
     E(ev)      X         Y         Z
    2.500000    0.000000    0.000000    0.000000
    2.600000    0.000000    0.000000    0.000000
    2.700000    0.000000    0.000000    0.000000
    2.800000    0.000000    0.000000    0.000000
    2.900000    0.000002    0.000043    0.000003
    3.000000    0.000137    0.003518    0.000281
    3.100000    0.001766    0.041939    0.003482
    3.200000    0.006093    0.078171    0.009871
    3.300000    0.017948    0.061955    0.017260
    3.400000    0.032626    0.130944    0.018635
    3.500000    0.058124    0.266687    0.030947
    3.600000    0.090528    0.280113    0.046324
    3.700000    0.154572    0.253883    0.067384
    3.800000    0.243345    0.265264    0.080360
    3.900000    0.380899    0.384957    0.084912
    4.000000    0.439762    0.450837    0.080574
    4.100000    0.448009    0.438288    0.115066
    4.200000    0.449143    0.462076    0.138921
    4.300000    0.497136    0.556099    0.142809
    4.400000    0.649703    0.691706    0.205582
    4.500000    0.806555    0.770873    0.283322
    4.600000    0.859918    0.806680    0.329430
    4.700000    1.006157    0.881874    0.343481
    4.800000    1.181606    1.021113    0.402546
    4.900000    1.449637    1.132303    0.533410
    5.000000    1.690746    1.259036    0.698374
    5.100000    1.796934    1.408600    0.826831
    5.200000    1.755981    1.594776    0.973723
    5.300000    1.769053    1.751226    1.279782
    5.400000    1.756018    1.801791    1.520525
    5.500000    1.779725    1.823686    1.861189
    5.600000    1.872607    1.931101    2.152547
    5.700000    2.088225    2.050388    2.703824
```

### At 300 K, pattern 1, reversed

The least gap on the mesh is 3.6586 eV. VASP printed these diagonal components:

```
  frequency dependent IMAGINARY DIELECTRIC FUNCTION (independent particle, no local field effects) density-density
     E(ev)      X         Y         Z
    2.500000    0.000000    0.000000    0.000000
    2.600000    0.000000    0.000000    0.000000
    2.700000    0.000000    0.000000    0.000000
    2.800000    0.000000    0.000000    0.000000
    2.900000    0.000000    0.000000    0.000000
    3.000000    0.000000    0.000000    0.000000
    3.100000    0.000000    0.000000    0.000000
    3.200000    0.000000    0.000000    0.000000
    3.300000    0.000000    0.000000    0.000000
    3.400000    0.000012    0.000013    0.000001
    3.500000    0.001437    0.001209    0.000179
    3.600000    0.032163    0.019644    0.004197
    3.700000    0.151616    0.075405    0.019603
    3.800000    0.256192    0.149062    0.026980
    3.900000    0.283860    0.189044    0.032398
    4.000000    0.320108    0.277814    0.062232
    4.100000    0.476986    0.469217    0.096488
    4.200000    0.623823    0.587772    0.116790
    4.300000    0.735678    0.603735    0.168207
    4.400000    0.834205    0.651192    0.178711
    4.500000    0.935636    0.663975    0.172858
    4.600000    1.042261    0.707972    0.217564
    4.700000    1.138426    0.801516    0.260332
    4.800000    1.103414    0.845024    0.294446
    4.900000    1.193032    0.941534    0.406873
    5.000000    1.550461    1.024827    0.566850
    5.100000    1.718925    1.105788    0.703576
    5.200000    1.657973    1.297520    0.820765
    5.300000    1.673174    1.502014    1.009978
    5.400000    1.792236    1.700052    1.280096
    5.500000    1.968246    1.865310    1.566964
    5.600000    2.087432    2.096656    1.879164
    5.700000    2.287703    2.123375    2.225751
```

### At 300 K, pattern 2, forward

The least gap on the mesh is 3.5051 eV. VASP printed these diagonal components:

```
  frequency dependent IMAGINARY DIELECTRIC FUNCTION (independent particle, no local field effects) density-density
     E(ev)      X         Y         Z
    2.500000    0.000000    0.000000    0.000000
    2.600000    0.000000    0.000000    0.000000
    2.700000    0.000000    0.000000    0.000000
    2.800000    0.000000    0.000000    0.000000
    2.900000    0.000000    0.000000    0.000000
    3.000000    0.000000    0.000000    0.000000
    3.100000    0.000000    0.000000    0.000000
    3.200000    0.000000    0.000005    0.000001
    3.300000    0.000049    0.000811    0.000101
    3.400000    0.001461    0.021736    0.002817
    3.500000    0.011062    0.105430    0.013214
    3.600000    0.033029    0.170092    0.017900
    3.700000    0.078385    0.168312    0.019747
    3.800000    0.238329    0.193260    0.036845
    3.900000    0.445072    0.290625    0.077273
    4.000000    0.455150    0.432457    0.099712
    4.100000    0.511493    0.512634    0.116411
    4.200000    0.677007    0.526198    0.132203
    4.300000    0.756408    0.538507    0.142719
    4.400000    0.695467    0.627786    0.164911
    4.500000    0.784519    0.707488    0.208788
    4.600000    0.890022    0.717988    0.246852
    4.700000    0.994234    0.749964    0.301049
    4.800000    1.112428    0.947336    0.412927
    4.900000    1.283142    1.201134    0.494229
    5.000000    1.563050    1.383013    0.624770
    5.100000    1.802910    1.491666    0.842929
    5.200000    1.916437    1.613822    1.076855
    5.300000    1.948565    1.794914    1.253256
    5.400000    1.957385    1.921311    1.513583
    5.500000    2.050550    2.150236    1.793540
    5.600000    2.155285    2.237105    2.125522
    5.700000    2.185170    2.256895    2.439747
```

### At 300 K, pattern 2, reversed

The least gap on the mesh is 3.4476 eV. VASP printed these diagonal components:

```
  frequency dependent IMAGINARY DIELECTRIC FUNCTION (independent particle, no local field effects) density-density
     E(ev)      X         Y         Z
    2.500000    0.000000    0.000000    0.000000
    2.600000    0.000000    0.000000    0.000000
    2.700000    0.000000    0.000000    0.000000
    2.800000    0.000000    0.000000    0.000000
    2.900000    0.000000    0.000000    0.000000
    3.000000    0.000000    0.000000    0.000000
    3.100000    0.000000    0.000000    0.000000
    3.200000    0.000049    0.000024    0.000010
    3.300000    0.003243    0.001540    0.000659
    3.400000    0.039750    0.017277    0.007311
    3.500000    0.134422    0.050415    0.016150
    3.600000    0.178416    0.111718    0.022223
    3.700000    0.158093    0.215067    0.040506
    3.800000    0.214002    0.233062    0.065278
    3.900000    0.302430    0.297398    0.080830
    4.000000    0.461533    0.460135    0.090120
    4.100000    0.476460    0.494967    0.109486
    4.200000    0.539395    0.466089    0.134604
    4.300000    0.689591    0.499234    0.157875
    4.400000    0.831549    0.505022    0.202437
    4.500000    0.896733    0.556784    0.243998
    4.600000    0.918761    0.618025    0.276889
    4.700000    0.971777    0.698196    0.312988
    4.800000    1.039766    0.846461    0.366933
    4.900000    1.238223    1.012760    0.428377
    5.000000    1.491174    1.075669    0.576265
    5.100000    1.729076    1.123722    0.761777
    5.200000    1.670913    1.376314    0.907177
    5.300000    1.642445    1.640743    1.130032
    5.400000    1.659893    1.840289    1.373397
    5.500000    1.817803    1.917913    1.630679
    5.600000    2.036464    1.987507    2.079413
    5.700000    2.162569    2.069099    2.482533
```

### The onset and the weight

VASP's data file has the same curves more finely. Averaged over the three directions, over steps of 0.02 eV, and over each pair of arrangements, they are:

```
E (eV), at rest, pattern 1, pattern 2
2.94 0.0000 0.0001 0.0000
2.96 0.0000 0.0001 0.0000
2.98 0.0000 0.0003 0.0000
3.00 0.0000 0.0007 0.0000
3.02 0.0000 0.0013 0.0000
3.04 0.0000 0.0023 0.0000
3.06 0.0000 0.0037 0.0000
3.08 0.0000 0.0056 0.0000
3.10 0.0000 0.0079 0.0000
3.12 0.0000 0.0103 0.0000
3.14 0.0000 0.0126 0.0000
3.16 0.0000 0.0143 0.0000
3.18 0.0000 0.0153 0.0000
3.20 0.0000 0.0157 0.0000
3.22 0.0000 0.0154 0.0000
3.24 0.0000 0.0151 0.0001
3.26 0.0000 0.0149 0.0002
3.28 0.0000 0.0152 0.0005
3.30 0.0000 0.0162 0.0011
3.32 0.0000 0.0179 0.0021
3.34 0.0000 0.0200 0.0037
3.36 0.0000 0.0228 0.0063
3.38 0.0000 0.0262 0.0101
3.40 0.0000 0.0304 0.0151
3.42 0.0000 0.0356 0.0215
3.44 0.0000 0.0417 0.0291
3.46 0.0000 0.0481 0.0376
3.48 0.0000 0.0543 0.0464
3.50 0.0000 0.0597 0.0551
3.52 0.0000 0.0639 0.0633
3.54 0.0001 0.0673 0.0709
3.56 0.0002 0.0704 0.0776
3.58 0.0005 0.0740 0.0836
3.60 0.0011 0.0789 0.0889
3.62 0.0022 0.0854 0.0936
3.64 0.0044 0.0933 0.0980
3.66 0.0080 0.1020 0.1025
3.68 0.0135 0.1112 0.1075
3.70 0.0213 0.1204 0.1134
3.72 0.0314 0.1296 0.1207
3.74 0.0431 0.1390 0.1294
3.76 0.0554 0.1487 0.1396
3.78 0.0668 0.1591 0.1509
3.80 0.0762 0.1702 0.1635
3.82 0.0830 0.1819 0.1775
3.84 0.0877 0.1937 0.1929
3.86 0.0913 0.2052 0.2102
3.88 0.0956 0.2160 0.2290
3.90 0.1019 0.2260 0.2490
3.92 0.1104 0.2351 0.2690
3.94 0.1208 0.2437 0.2882
3.96 0.1321 0.2523 0.3056
3.98 0.1435 0.2616 0.3205
4.00 0.1555 0.2720 0.3330
4.02 0.1697 0.2839 0.3433
4.04 0.1890 0.2971 0.3516
4.06 0.2162 0.3115 0.3585
4.08 0.2532 0.3262 0.3646
4.10 0.2994 0.3406 0.3703
4.12 0.3517 0.3542 0.3762
4.14 0.4045 0.3665 0.3832
4.16 0.4513 0.3775 0.3916
4.18 0.4866 0.3873 0.4015
4.20 0.5073 0.3964 0.4126
4.22 0.5139 0.4053 0.4244
4.24 0.5093 0.4146 0.4360
4.26 0.4981 0.4250 0.4466
4.28 0.4847 0.4370 0.4560
4.30 0.4723 0.4507 0.4640
4.32 0.4625 0.4661 0.4712
4.34 0.4560 0.4827 0.4781
4.36 0.4529 0.5001 0.4857
4.38 0.4535 0.5177 0.4944
4.40 0.4582 0.5351 0.5046
4.42 0.4672 0.5520 0.5162
4.44 0.4802 0.5678 0.5287
4.46 0.4961 0.5821 0.5416
4.48 0.5137 0.5946 0.5543
4.50 0.5318 0.6055 0.5663
4.52 0.5497 0.6152 0.5772
4.54 0.5672 0.6246 0.5869
4.56 0.5844 0.6349 0.5955
4.58 0.6010 0.6468 0.6035
4.60 0.6164 0.6608 0.6115
4.62 0.6298 0.6764 0.6200
4.64 0.6406 0.6929 0.6299
4.66 0.6486 0.7093 0.6416
4.68 0.6538 0.7247 0.6554
4.70 0.6566 0.7386 0.6715
4.72 0.6571 0.7513 0.6901
4.74 0.6557 0.7635 0.7110
4.76 0.6531 0.7765 0.7344
4.78 0.6502 0.7911 0.7601
4.80 0.6488 0.8082 0.7877
4.82 0.6507 0.8284 0.8170
4.84 0.6580 0.8520 0.8474
4.86 0.6721 0.8790 0.8787
4.88 0.6932 0.9094 0.9105
4.90 0.7209 0.9430 0.9430
4.92 0.7540 0.9791 0.9763
4.94 0.7908 1.0172 1.0106
4.96 0.8301 1.0562 1.0458
4.98 0.8705 1.0947 1.0821
5.00 0.9114 1.1315 1.1190
5.02 0.9524 1.1653 1.1562
5.04 0.9935 1.1950 1.1929
5.06 1.0348 1.2203 1.2281
5.08 1.0765 1.2417 1.2613
5.10 1.1180 1.2600 1.2919
5.12 1.1584 1.2766 1.3202
5.14 1.1957 1.2929 1.3470
5.16 1.2274 1.3101 1.3732
5.18 1.2512 1.3290 1.3998
5.20 1.2656 1.3503 1.4270
5.22 1.2709 1.3746 1.4549
5.24 1.2695 1.4021 1.4834
5.26 1.2654 1.4324 1.5119
5.28 1.2636 1.4647 1.5403
5.30 1.2689 1.4975 1.5683
5.32 1.2847 1.5293 1.5960
5.34 1.3125 1.5592 1.6237
5.36 1.3520 1.5872 1.6517
5.38 1.4012 1.6143 1.6806
5.40 1.4572 1.6419 1.7111
5.42 1.5167 1.6716 1.7436
5.44 1.5766 1.7039 1.7783
5.46 1.6341 1.7385 1.8151
5.48 1.6869 1.7745 1.8536
5.50 1.7333 1.8108 1.8935
5.52 1.7726 1.8470 1.9345
5.54 1.8048 1.8833 1.9765
5.56 1.8309 1.9206 2.0191
5.58 1.8529 1.9604 2.0618
5.60 1.8733 2.0035 2.1034
5.62 1.8943 2.0500 2.1426
5.64 1.9180 2.0993 2.1783
5.66 1.9452 2.1496 2.2102
5.68 1.9762 2.1992 2.2389
5.70 2.0107 2.2463 2.2660
5.72 2.0483 2.2899 2.2938
```

Each is summed from zero, a row standing for 0.01 eV on either side, and the table gives the photon energy by which the area reaches each value. Areas are used since the mesh leaves spikes in the curve itself.

| Area under ε₂ from zero (eV) | Reached at rest by (eV) | At 300 K, pattern 1 (eV) | At 300 K, pattern 2 (eV) | Shift (meV) |
| --- | --- | --- | --- | --- |
| 0.01 | 3.851 | 3.502 | 3.584 | −308 ± 41 |
| 0.03 | 4.016 | 3.727 | 3.767 | −269 ± 20 |
| 0.1 | 4.219 | 4.050 | 4.044 | −172 ± 3 |
| 0.3 | 4.612 | 4.497 | 4.491 | −118 ± 3 |
| 1 | 5.362 | 5.234 | 5.237 | −127 ± 2 |

The area in each window, in eV, shows how the motion changes the absorption there.

| Window (eV) | At rest | At 300 K |
| --- | --- | --- |
| 3.0 to 3.5 | 0.0000 | 0.0069 ± 0.0029 |
| 3.5 to 4.0 | 0.0274 | 0.0783 ± 0.0024 |
| 4.0 to 4.5 | 0.2078 | 0.2182 ± 0.0019 |
| 4.5 to 5.0 | 0.3355 | 0.3927 ± 0.0081 |
| 5.0 to 5.5 | 0.6431 | 0.7362 ± 0.0141 |

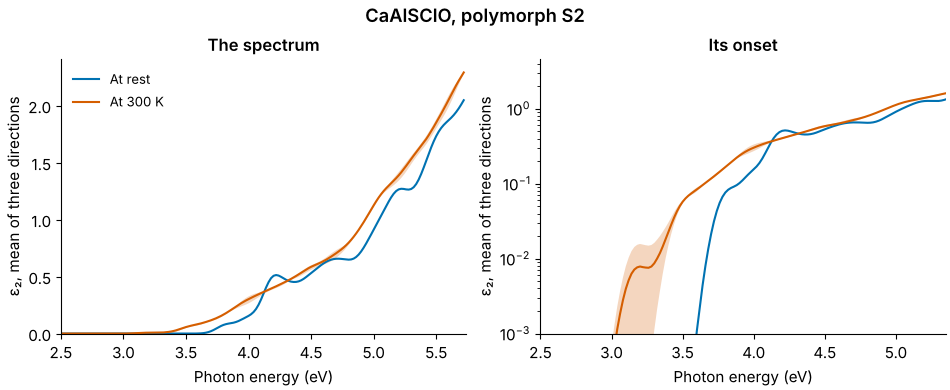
The imaginary part of the permittivity in a supercell of 120 atoms, at rest and displaced as at 300 K, on a linear and a logarithmic scale. The shading spans the two pairs of arrangements. Both curves have the same Gaussian smearing of 0.1 eV.

### Limits

The mesh's least gap at rest is 3.78 eV, against 3.55 eV at the wave vectors where the gap's shift is followed. A mesh this coarse can leave false peaks in either curve, and no finer one was tried.

The smallest areas can follow the smearing's tail and each arrangement's outermost levels, whose least gaps on the mesh are 3.15, 3.66, 3.51 and 3.45 eV. Those depend on the supercell's size, so these shifts aren't the gap's.

Electrons and holes don't interact, the gap is that of r²SCAN+rVV10, and spin–orbit coupling, thermal expansion and polar waves longer than the supercell are left out.

The bars are half the difference between two pairs of arrangements, and at least one in the last digit. They cover sampling alone, and two pairs can agree by chance.

The displacements are those of PET-MAD's harmonic phonons, and DFT's restoring work on them is 1.02 times the harmonic one.

### Wall time and hardware

VASP, r²SCAN+rVV10, self-consistent density and optical spectrum of a supercell of 120 atoms: 26 min of wall time in one run, on 60 virtual x86-64 CPUs of shared hosts, with one rank on each or on every other one
VASP, r²SCAN+rVV10, self-consistent density and optical spectrum of a supercell of 120 atoms: a median of 55 min of wall time each (42 to 60 over 4 runs, to the nearest minute), on 16 virtual x86-64 CPUs of shared hosts
